# Polymorphs under pressure: RbMg2Tl4HgI10, polymorph F1

DFT here is VASP in r²SCAN+rVV10.

The nominal charges in RbMg2Tl4HgI10 are Rb +1, Mg +2, Tl +1, Hg +1 and I -1.

## The polymorphs of RbMg2Tl4HgI10 under pressure

Pressure favours the denser polymorph, since its free energy rises at a rate equal to its volume. All are counted from F1, which has the lowest free energy at 300 K among those calculated in DFT, though it need not have the lowest static energy. To first order, one that lies ΔF above it and differs in volume by ΔV overtakes it at P = −ΔF/ΔV, where one GPa times one Å³ is 6.2415 meV. The static energy ΔE gives a second estimate, without vibrations or the orderings' entropy.

No new runs are needed for this. A static energy is that of the polymorph's lowest state, as it was relaxed for the ranking in r²SCAN+rVV10, with no spin–orbit coupling, and a volume is the mean over its states by their shares at 300 K. The free energies are those of the polymorphs' ranking, which adds the learned potential's harmonic vibrations and the orderings' entropy to DFT's energies. A relaxation settles a volume only roughly, so a ΔV within a chosen 0.5%, here 0.195 Å³/atom, is taken to leave the crossing unresolved.

| polymorph | volume (Å³/atom) | ΔV (Å³/atom) | ΔF at 300 K (meV/atom) | static ΔE (meV/atom) | crossing at 300 K (GPa) | static crossing (GPa) |
| --- | --- | --- | --- | --- | --- | --- |
| F1 | 38.982 | 0.000 | 0.00 | 0.00 | — | — |
| S27 | 39.424 | +0.442 | +3.88 | +4.21 | none | none |
| F3 | 39.022 | +0.040 | +6.26 | +5.64 | unresolved | unresolved |
| S253 | 39.616 | +0.634 | +8.17 | +12.43 | none | none |
| S118 | 39.682 | +0.700 | +8.43 | +7.87 | none | none |
| S378 | 39.743 | +0.761 | +11.22 | +15.43 | none | none |
| S639 | 40.360 | +1.378 | +16.85 | +22.13 | none | none |
| S14 | 38.213 | -0.769 | +17.12 | +10.70 | above 3.1 | 2.23 |
| S33 | 37.964 | -1.018 | +17.78 | +12.60 | 2.80 | 1.98 |
| S65 | 38.274 | -0.708 | +18.16 | +12.63 | above 3.1 | 2.86 |
| S48 | 38.225 | -0.757 | +19.45 | +13.45 | above 3.1 | 2.85 |
| S1061 | 39.909 | +0.927 | +28.52 | +28.64 | none | none |
| S696 | 38.656 | -0.326 | +33.50 | +28.29 | above 3.1 | above 3.1 |
| F4 | 41.178 | +2.196 | +66.32 | +69.66 | none | none |

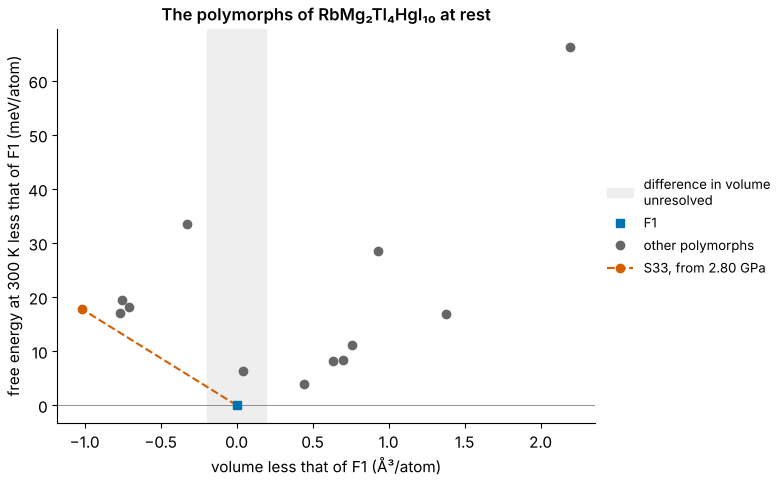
Each polymorph's free energy at 300 K against its static volume, both counted from those of F1. Pressure favours the points to the left. A dashed line leads to each polymorph that takes over, and its steepness is proportional to the pressure at which it does.

First order neglects that two polymorphs may compress differently, so it holds only at a pressure that is small beside the bulk modulus. That of F1's main ordering is 15.4 GPa, and the order is followed to a fifth of it, 3.1 GPa. At 300 K, S33 takes over from F1 at 17.78/(1.018 × 6.2415) = 2.80 GPa. Moving their difference in volume by 0.195 either way makes that 2.35 to above 3.1 GPa, and each meV per atom of error in their free energies moves it by 0.16 GPa.

warning: A takeover at over about a twelfth of the bulk modulus can be far off in first order, or not happen at all. The less dense polymorph is often the softer, so the difference in volume shrinks under pressure, which no range here covers.

### How far to trust it

The thermal terms are the learned potential's and harmonic, which is poor for a polymorph with soft modes, and nothing here measures their error. The volumes are static ones at rest, so thermal expansion is left out. Only polymorphs that were calculated in DFT are compared, so a denser one that is high at rest would be missed, and so would decomposition into other compounds.
